# The orderings of K6CaPbSe4O12F2 on framework F3

The nominal charges in K6CaPbSe4O12F2 are K +1, Ca +2, Pb +2, Se +4, O -2 and F -1. This lists ways in which its elements can be arranged on one framework, each relaxed, atoms and cell together. These energies come from a learned interatomic potential, not from DFT, and are for static structures at zero pressure.

Framework F3 was taken from state S128. In its cell of 52 atoms, K, Ca and Pb share sites, which gives 10920 arrangements. With the shared sites taken as alike it has space group P1, and 2 symmetry operations map the cell on itself. 720 distinct ones were relaxed. A lattice cluster expansion proposed most of them, by importance sampling, but every energy is the potential's own. In 3 the atoms left the framework as they relaxed.

The mean cell, in Å and degrees: a 9.616, b 9.996, c 11.366, α 106.7, β 90.8, γ 61.5
Its other atoms, in fractional coordinates:
Se 0.342 0.331 0.816
Se 0.180 0.654 0.151
Se 0.354 0.309 0.292
Se 0.184 0.665 0.663
Se 0.836 0.339 0.319
Se 0.678 0.651 0.651
Se 0.855 0.304 0.791
Se 0.680 0.670 0.165
O 0.369 0.244 0.667
O 0.374 0.191 0.870
O 0.999 0.355 0.334
O 0.144 0.796 0.591
O 0.028 0.627 0.119
O 0.184 0.761 0.803
O 0.494 0.253 0.203
O 0.395 0.165 0.347
O 0.370 0.423 0.391
O 0.152 0.788 0.095
O 0.013 0.664 0.669
O 0.137 0.751 0.296
O 0.868 0.234 0.172
O 0.863 0.212 0.390
O 0.503 0.349 0.837
O 0.633 0.799 0.090
O 0.529 0.619 0.628
O 0.696 0.767 0.298
O 0.011 0.257 0.720
O 0.899 0.166 0.852
O 0.835 0.435 0.897
O 0.644 0.779 0.587
O 0.509 0.678 0.186
O 0.633 0.758 0.795
F 0.255 0.019 0.018
F 0.268 0.979 0.468
F 0.754 0.016 0.517
F 0.770 0.983 0.967
The shared sites:
1 0.261 0.980 0.235
2 0.945 0.667 0.411
3 0.623 0.322 0.048
4 0.773 0.988 0.228
5 0.065 0.329 0.064
6 0.508 0.007 0.987
7 0.020 0.986 0.984
8 0.405 0.664 0.408
9 0.763 0.976 0.734
10 0.448 0.664 0.909
11 0.119 0.323 0.547
12 0.270 0.990 0.732
13 0.568 0.325 0.559
14 0.005 0.008 0.491
15 0.517 0.986 0.483
16 0.914 0.652 0.899

Each line gives the elements on the shared sites in that order, the space group before relaxing if it isn't P1, the number of arrangements that symmetry makes the same as this one, the relaxed volume in Å³/atom, and the energy in meV per atom above the lowest state of K6CaPbSe4O12F2 that the search found. These are the 100 lowest of the 720, in no order.

K K K K K Ca K Pb K K Pb K K Ca K K, ×2, 16.91, +6.4
K K K K Pb K Ca K K K K K Pb Ca K K, ×2, 17.03, +8.6
K K K K K Pb K K K K K K K Ca Ca Pb, ×2, 16.98, +14.1
K K K K K Ca K Pb Pb K K K K Ca K K, ×2, 17.04, +11.9
K K K K K K Ca K K K K K Pb K Ca Pb, ×2, 17.06, +11.6
Pb K K K Pb Ca K K K K K K K K Ca K, ×2, 16.91, +13.6
K K K K Pb K Ca K K K K K Pb K Ca K, ×1, 16.91, +1.4
K K K K K Ca K Pb K K Pb K K K Ca K, ×2, 16.86, +5.8
K K K K Pb Ca K K K Pb K K K Ca K K, ×2, 16.94, +7.9
K K K K K Ca K K K Pb K K K Ca K Pb, ×2, 17.05, +8.1
K K K K K Ca K K K K Pb K K Ca Pb K, ×2, 17.03, +9.2
K K K K Pb Ca K K K K K K Pb Ca K K, ×1, 16.98, +8.6
K Pb K K K Ca K K K K K K K Ca K Pb, ×2, 17.00, +8.0
K Pb K K Pb Ca K K K K K K K Ca K K, ×2, 17.04, +6.3
K K K K K Ca K K K K K Pb K Ca Pb K, ×2, 17.04, +12.3
K Pb Pb K K Ca K K K K K K K Ca K K, ×2, 16.89, +3.0
K Pb Pb K K Ca K K K K K K K K Ca K, ×2, 16.92, +9.9
K K K K K Ca Pb K K K Pb K K K Ca K, ×2, 17.03, +12.7
K K K Pb K Ca K Pb K K K K K K Ca K, ×2, 16.90, +10.7
K K K K K K Ca K K Pb K K K Ca K Pb, ×2, 17.00, +8.1
K K K K K Pb Ca Pb K K K K K Ca K K, ×2, 16.93, +9.7
K Pb K K Pb Ca K K K K K K K K Ca K, ×2, 17.03, +8.5
K K K K K Ca K K K K K K Pb K Ca Pb, ×2, 16.85, +6.3
K K K Pb K Ca K K Pb K K K K Ca K K, ×2, 17.09, +14.2
K Pb K K K Ca K K K Pb K K K K Ca K, ×2, 16.98, +10.3
K K K K K Ca K K K Pb K K Pb K Ca K, ×2, 16.90, +4.6
Pb Pb K K K Ca K K K K K K K Ca K K, ×2, 16.99, +10.2
K K K K Pb K Ca K K K K K K Ca K Pb, ×2, 17.07, +12.4
K Pb K K K K Ca K K K K K Pb Ca K K, ×2, 16.85, +5.4
K K K K K Ca Pb K K K K K K Ca Pb K, ×1, 16.99, +10.1
K K K K K Ca K K K K Pb Pb K Ca K K, ×2, 17.05, +12.7
Pb Pb K K K Ca K K K K K K K K Ca K, ×2, 17.10, +11.3
K K K K Pb K Ca K K K K K K K Ca Pb, ×2, 17.02, +13.8
Pb K K K K Ca K K K K K K Pb K Ca K, ×2, 17.05, +12.1
K K K K K Ca K Pb K K K K K Pb Ca K, ×2, 16.95, +7.3
K K K K K Pb Ca K K K Pb K K Ca K K, ×2, 17.02, +8.0
K Pb K K K Ca K K K Pb K K K Ca K K, ×1, 16.99, +3.5
K Pb K K K K Ca K K Pb K K K K Ca K, ×1, 17.04, +14.0
K K K K K Ca K K Pb K Pb K K Ca K K, ×2, 16.90, +12.1
K K Pb K Pb Ca K K K K K K K Ca K K, ×2, 17.04, +8.2
K K Pb K K Ca K K K K K K K K Ca Pb, ×2, 16.98, +9.8
K K K K Pb Ca K K K K K K K K Ca Pb, ×2, 16.92, +5.7
K K K K K Ca Pb K K K K K K Pb Ca K, ×2, 17.09, +13.4
K K K K K Ca K Pb K K Ca K K Pb K K, ×2, 17.03, +14.4
K Pb K K K Ca K K K K Pb K K Ca K K, ×2, 17.02, +2.8
Pb K K K K Ca K K K K K Pb K K Ca K, ×2, 17.23, +13.1
K K K K K Ca Pb K K K K K K Ca K Pb, ×2, 17.11, +13.4
K Pb K K K Ca K K Pb K K K K Ca K K, ×2, 16.94, +7.4
K K K K Pb Ca Pb K K K K K K Ca K K, ×2, 17.14, +13.8
K K K K K K Ca Pb K K K K K Ca K Pb, ×2, 17.11, +10.4
K K K K K K Ca K K K K K K Ca Pb Pb, ×2, 16.91, +5.7
K K K K Pb Ca Pb K K K K K K K Ca K, ×2, 16.96, +8.5
K K K K K K Ca Pb K K K K K K Ca Pb, ×1, 17.18, +8.4
K K K K Pb Ca K K K K K K K Pb Ca K, ×2, 16.92, +8.7
K K Pb K K K Ca Pb K K K K K K Ca K, ×2, 17.13, +13.4
K K K K K Ca K K K K Pb K Pb K Ca K, ×2, 16.98, +9.1
K Pb K K K Ca K K K K Pb K K K Ca K, ×2, 16.97, +10.1
K K K K K Ca K K K Pb Pb K K K Ca K, ×2, 16.98, +9.6
K K K K K Ca K Pb K K K K K Ca K Pb, ×1, 16.82, +11.8
Pb K K K K Ca K K K K Pb K K Ca K K, ×2, 17.11, +10.8
K Pb K K K K Ca K K K Pb K K Ca K K, ×2, 17.07, +7.2
K Pb K Pb K Ca K K K K K K K Ca K K, ×2, 17.15, +10.6
K K K K K K Ca K K K Pb K Pb Ca K K, ×2, 16.89, +5.2
K K K K K Ca K K Pb Pb K K K K Ca K, ×2, 17.08, +12.9
K Pb K K K Ca K K K K K Pb K Ca K K, ×2, 17.00, +8.9
K K Pb K K Ca K K K K K K K Ca Pb K, ×2, 16.93, +7.3
K K K K Pb Ca K Pb K K K K K K Ca K, ×2, 16.82, +5.8
K K K K Pb Ca K K K K K K K Ca Pb K, ×2, 17.08, +13.1
K Pb K K K Pb Ca K K K K K K Ca K K, ×2, 16.90, +5.9
K K K K K Ca K K K K K K K Ca Pb Pb, ×2, 17.06, +13.0
K K K K K Ca K K K K Pb K K Ca K Pb, ×2, 17.03, +6.5
K K K Pb K K Ca K K K K K K Ca K Pb, ×2, 17.07, +11.5
K K K K Pb Ca K K K K Pb K K Ca K K, ×2, 17.00, +8.4
K K K K K Ca K Pb K Pb K K K K Ca K, ×2, 16.85, +2.8
K Pb K K K K Ca Pb K K K K K Ca K K, ×2, 17.27, +9.9
K Pb K K K Ca Pb K K K K K K Ca K K, ×2, 17.04, +8.9
K K Pb K K Ca K K K K Pb K K Ca K K, ×1, 16.93, +1.4
K Pb K K K Ca K K K K K K K Pb Ca K, ×2, 17.14, +12.6
K Pb K K K K Ca Pb K K K K K K Ca K, ×2, 17.05, +12.2
Pb K K K K Ca K Pb K K K K K K Ca K, ×2, 16.99, +6.3
K K K K K Ca Pb K K K K K Pb K Ca K, ×2, 16.93, +9.9
K K K K Pb Ca K K Pb K K K K K Ca K, ×2, 16.94, +9.9
K K Pb K K Ca K K K K Pb K K K Ca K, ×2, 17.09, +8.8
K Pb K K K Ca Pb K K K K K K K Ca K, ×2, 16.99, +13.5
K K K K K Ca K K K K Pb K K K Ca Pb, ×2, 17.24, +13.4
K K K K Pb Ca K K K K Pb K K K Ca K, ×2, 16.92, +4.0
K K K K Pb Pb Ca K K K K K K K Ca K, ×2, 16.97, +7.1
Pb K K K K Ca Pb K K K K K K Ca K K, ×2, 16.95, +14.3
K K Pb K K Ca K K K K K Pb K K Ca K, ×2, 17.17, +13.3
K K K K K Ca K Pb K K K K Pb Ca K K, ×2, 16.96, +8.4
K K K K K Ca Pb K K Pb K K K K Ca K, ×2, 17.08, +13.5
K K K K Pb Ca K K K K K Pb K K Ca K, ×2, 16.97, +7.8
K K K K Pb K Ca K K K Pb K K Ca K K, ×2, 16.87, +3.0
K K K K K Ca K K K K K Pb K K Ca Pb, ×2, 17.11, +12.3
K K K K K K Ca K K K Pb K K Ca K Pb, ×2, 17.10, +5.1
K K Pb K K Pb Ca K K K K K K Ca K K, ×2, 17.06, +12.1
K K Pb K K K Ca K K K Pb K K K Ca K, ×1, 17.16, +14.1
K Pb K K K Ca K K K K K K K Ca Pb K, ×2, 17.09, +9.7
K K Pb K K Ca K K K K K Pb K Ca K K, ×2, 17.07, +10.4
Pb K K K K Ca K K K K K K K Pb Ca K, ×2, 17.04, +14.4

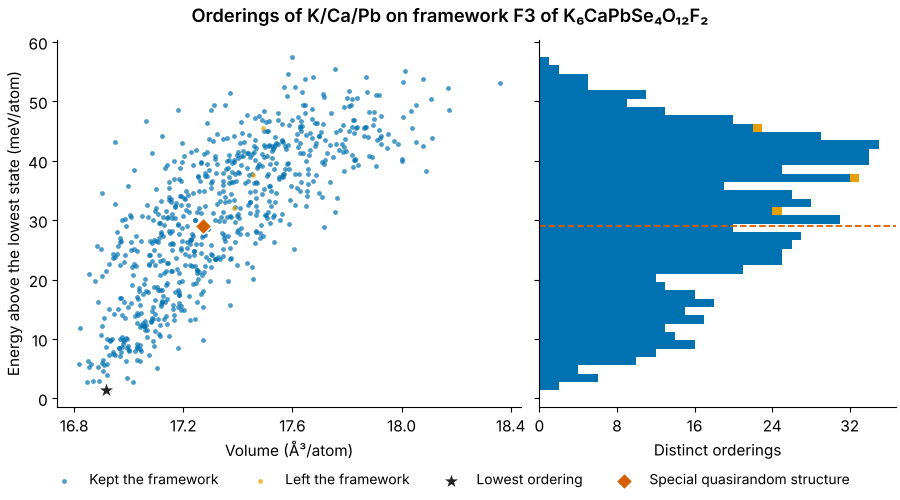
A sample of 720 orderings of K/Ca/Pb in the 52-atom cell of framework F3, weighted towards low energies, lies from +1.4 to +57.5 meV/atom once relaxed. The special quasirandom structure lies at +29.1. In 3 the atoms left the framework.
